# Native point defects: Os5Pd3, polymorph S1

Os5Pd3 is treated as an alloy, with no charges.

## The set-up

The host is state S1. Its space group is R3m, with 16 atoms in its smallest cell.

Each defect is put in a supercell of 112 atoms, whose edges are 7.24, 7.24 and 35.17 Å and whose angles are 91.7°, 90.8° and 120.0°. A defect lies 7.24 Å from its nearest image. The supercell's vectors are the rows (1, −2, 0), (2, 3, 0) and (0, 0, 1) in the small cell's. The cell is held at the perfect crystal's size and shape, as suits a dilute defect, and all the atoms move, with no symmetry imposed.

The energies are from VASP in r²SCAN+rVV10, with plane waves to 330 eV and lighter PAW datasets than the crystal's own relaxation had, as is usual for supercells. The supercell's k-mesh is 4×4×1, with a Gaussian smearing of 0.1 eV. The atoms are relaxed on it. A mesh with one more point along each axis then gives the energies that are used, and the difference measures their error. VASP's output for the small cell, with these settings, ended as follows.

```
       N       E                     dE             d eps       ncg     rms          rms(c)
...
DAV:  21    -0.664725901166E+03   -0.10308E-02   -0.11807E-02 11039   0.429E-01    0.502E-01
DAV:  22    -0.664725761739E+03    0.13943E-03   -0.18326E-03 12932   0.214E-01    0.512E-01
DAV:  23    -0.664724899993E+03    0.86175E-03   -0.27168E-03 12183   0.240E-01    0.323E-01
DAV:  24    -0.664724895294E+03    0.46985E-05   -0.40111E-04 13716   0.779E-02    0.289E-01
DAV:  25    -0.664724343811E+03    0.55148E-03   -0.85935E-04 10862   0.126E-01    0.190E-01
DAV:  26    -0.664723984162E+03    0.35965E-03   -0.10223E-03 11764   0.117E-01    0.634E-02
DAV:  27    -0.664724005674E+03   -0.21512E-04   -0.98547E-05 10956   0.445E-02    0.458E-02
DAV:  28    -0.664723998195E+03    0.74783E-05   -0.77977E-06  5686   0.129E-02
   1 F= -.66472400E+03 E0= -.66467578E+03  d E =-.964438E-01

  free  energy   TOTEN  =      -664.72399820 eV
  energy  without entropy=     -664.62755444  energy(sigma->0) =     -664.67577632
```

The perfect supercell's runs took 450 min of wall time on 16 CPU cores. VASP's last iterations for it, and its energy in eV, were these.

```
       N       E                     dE             d eps       ncg     rms          rms(c)
...
DAV:  22    -0.465334564409E+04   -0.38906E-02   -0.13944E-02 17584   0.222E-01    0.867E-01
DAV:  23    -0.465334389858E+04    0.17455E-02   -0.32443E-03 15664   0.140E-01    0.772E-01
DAV:  24    -0.465334299621E+04    0.90238E-03   -0.17897E-03 12632   0.772E-02    0.621E-01
DAV:  25    -0.465333901243E+04    0.39838E-02   -0.79867E-03 12712   0.148E-01    0.309E-01
DAV:  26    -0.465333805203E+04    0.96040E-03   -0.39466E-03 13376   0.113E-01    0.118E-01
DAV:  27    -0.465333807500E+04   -0.22963E-04   -0.39347E-04  6680   0.434E-02
   1 F= -.46533381E+04 E0= -.46530415E+04  d E =-.593226E+00

  free  energy   TOTEN  =     -4653.33807500 eV
  energy  without entropy=    -4652.74484895  energy(sigma->0) =    -4653.04146197
```

With these settings the largest force in the small cell was 0.127 eV/Å, so its atoms were relaxed again, which left 0.146 eV/Å on a 14×14×1 mesh. All the work on the small cell took 74 min of wall time on 16 CPU cores. The perfect supercell's energy is −4653.0415 eV, or −41.5450 eV per atom, against −664.6758/16 = −41.5422 from the small cell on that mesh. Defects are compared with the perfect supercell, and the second sampling shows how much of that difference cancels. The runs have no spin.

A defect's formation energy is

E_f = E_defect − E_perfect − Σ n_i μ_i,

where n_i atoms of element i are added from a reservoir at the chemical potential μ_i. With no gap to speak of in these runs, the electrons screen any charge, so only neutral cells are needed.

## The chemical potentials

The potentials must add up to the crystal's energy, and mustn't be so high that another phase would grow instead. From the competing phases that the structure search had relaxed in its learned potential, those that bound this region were picked, with the pure elements, and calculated with the supercells' settings. Each takes the form that that potential puts lowest at 0 K, or a nearly equal one, so molecular elements are solids or lone molecules with no thermal energy. A phase whose cell had already been relaxed in DFT, for the crystal's stability, keeps that cell, and only its atoms move.

VASP's last line for each phase is this, with the cell that it's for.

```
Pd1             1 F= -.22695751E+02 E0= -.22690832E+02  d E =-.983715E-02
Os2             1 F= -.10577781E+03 E0= -.10577345E+03  d E =-.872144E-02
```

A phase's energy is its E0 over its atoms, and its formation energy is that less the pure elements' in the same proportions. For the crystal that is −41.5422 − (0.3750 × (−22.6908) + 0.6250 × (−52.8867)) = 0.021 eV per atom.

| Phase | Space group | Energy (eV/atom) | Formation energy (eV/atom) | In the learned potential | Source | Wall time |
|---|---|---|---|---|---|---|
| Pd | Fm-3m | −22.6908 | 0.000 | 0.000 | DFT | 9 s on 16 CPU cores, with the cell held |
| Os | P6_3/mmc | −52.8867 | 0.000 | 0.000 | DFT | 30 s on 16 CPU cores, with the cell held |
| Os₅Pd₃ | R3m | −41.5422 | 0.021 |  | DFT |  |

With these settings the crystal lies 21 meV per atom above a mixture of Pd and Os, so no chemical potentials make it stable. A choice has to be made, and the one made here is to raise every other phase by those 21 meV per atom. The crystal then just touches that mixture, and the potentials can move only as far as the mixture's own can. This describes a metastable crystal that is kept from splitting, and a potential can exceed its pure element's by that much.

Writing Δμ for a potential less the pure element's, the crystal requires 0.3750 Δμ(Pd) + 0.6250 Δμ(Os) = 0.021 eV. The region's corners are these, in eV.

| Δμ(Pd) | Δμ(Os) | Phases that it touches |
|---|---|---|
| 0.02 | 0.02 | Pd, Os |

So the neighbouring phases leave the potentials no room, and there is only one condition, fixed by those rival phases.

## Choosing each defect's site

The small cell has 16 distinct sites. Its vectors are (−2.736, 0.000, 0.000), (1.368, −2.369, 0.000) and (1.368, 0.790, 35.139) Å.

| Site | Fractional coordinates | In the small cell | Nearest atom (Å) |
|---|---|---|---|
| Pd1 | 0.479 0.239 0.718 | 1 |  |
| Pd2 | 0.059 0.529 0.588 | 1 |  |
| Pd3 | 0.769 0.884 0.653 | 1 |  |
| Pd4 | 0.188 0.594 0.783 | 1 |  |
| Pd5 | 0.899 0.949 0.848 | 1 |  |
| Pd6 | 0.275 0.638 0.913 | 1 |  |
| Os1 | 0.813 0.407 0.220 | 1 |  |
| Os2 | 0.357 0.679 0.036 | 1 |  |
| Os3 | 0.731 0.366 0.097 | 1 |  |
| Os4 | 0.439 0.720 0.159 | 1 |  |
| Os5 | 0.977 0.488 0.465 | 1 |  |
| Os6 | 0.521 0.760 0.281 | 1 |  |
| Os7 | 0.895 0.447 0.342 | 1 |  |
| Os8 | 0.603 0.801 0.404 | 1 |  |
| Os9 | 0.683 0.842 0.525 | 1 |  |
| Os10 | 0.651 0.325 0.976 | 1 |  |

No interstitial was tried. Every vacancy and antisite was first relaxed, shaken and neutral, in the potential PET-MAD, with the far atoms held, and the lowest site of each kind went on to DFT. The table gives the energy that it returned for each, in eV, with a star where the relaxation hadn't ended. The perfect supercell's was −1003.163.

| Defect | Sites | Chosen |
|---|---|---|
| Pd vacancy | Pd1 −997.615; Pd2 −997.464; Pd3 −997.560; Pd4 −997.641; Pd5 −997.568; Pd6 −997.467 | Pd4 |
| Pd-on-Os antisite | Os1 −994.487; Os2 −994.316; Os3 −994.502; Os4 −994.477; Os5 −994.302; Os6 −994.489; Os7 −994.473; Os8 −994.508; Os9 −995.032; Os10 −995.023 | Os9 |
| Os vacancy | Os1 −988.192; Os2 −988.385; Os3 −988.202; Os4 −988.179; Os5 −988.368; Os6 −988.196; Os7 −988.174; Os8 −988.217; Os9 −989.236; Os10 −989.223 | Os9 |
| Os-on-Pd antisite | Pd1 −1010.194; Pd2 −1010.431; Pd3 −1010.056; Pd4 −1010.172; Pd5 −1010.035; Pd6 −1010.394 | Pd2 |

Together these 32 relaxations took 57 s of wall time on 60 CPU cores.

## The defects, one by one

Each energy's error bar adds these in quadrature, in this order: its change with the second sampling of k, and the energy that the optimiser still expected to gain, or that of the last three steps where a large force was left. The sum goes up to the next 0.01 eV, unless it's within 0.003 eV of the one below, and is never under 0.01 eV. In VASP's lines F is the free energy and E0 the energy without smearing, which is the one used, and the count of steps starts again whenever the program did.

### The Pd vacancy, on site Pd4

#### Charge 0

VASP printed this energy after each step of the relaxation, in eV, and then these last iterations.

```
   1 F= -.46292868E+04 E0= -.46290058E+04  d E =-.562062E+00
   1 F= -.46293300E+04 E0= -.46290478E+04  d E =-.462933E+04
   2 F= -.46293396E+04 E0= -.46290581E+04  d E =-.462934E+04
   3 F= -.46293408E+04 E0= -.46290592E+04  d E =-.462934E+04
   4 F= -.46290046E+04 E0= -.46287203E+04  d E =-.462900E+04
   5 F= -.46293388E+04 E0= -.46290568E+04  d E =-.462934E+04
   6 F= -.46293386E+04 E0= -.46290567E+04  d E =-.462934E+04
   7 F= -.46293404E+04 E0= -.46290585E+04  d E =-.462934E+04
   8 F= -.46288757E+04 E0= -.46285954E+04  d E =-.462888E+04
   9 F= -.46293387E+04 E0= -.46290572E+04  d E =-.462934E+04
  10 F= -.46293365E+04 E0= -.46290550E+04  d E =-.462934E+04
  11 F= -.46293392E+04 E0= -.46290576E+04  d E =-.462934E+04
  12 F= -.46291146E+04 E0= -.46288304E+04  d E =-.462911E+04
   1 F= -.46293392E+04 E0= -.46290577E+04  d E =-.563039E+00

       N       E                     dE             d eps       ncg     rms          rms(c)
...
DAV:  19    -0.462934933187E+04    0.12733E-01   -0.40698E-02 17960   0.445E-01    0.146E+00
DAV:  20    -0.462934382431E+04    0.55076E-02   -0.27961E-02 16960   0.393E-01    0.945E-01
DAV:  21    -0.462933989938E+04    0.39249E-02   -0.21837E-02 17900   0.348E-01    0.578E-01
DAV:  22    -0.462933966260E+04    0.23677E-03   -0.52276E-03 14490   0.188E-01    0.445E-01
DAV:  23    -0.462933939560E+04    0.26701E-03   -0.30710E-03 13580   0.136E-01    0.307E-01
DAV:  24    -0.462933923965E+04    0.15595E-03   -0.20773E-03 11820   0.110E-01
   1 F= -.46293392E+04 E0= -.46290577E+04  d E =-.563039E+00

  free  energy   TOTEN  =     -4629.33923965 eV
  energy  without entropy=    -4628.77620084  energy(sigma->0) =    -4629.05772024
```

It started from PET-MAD's structure, slightly shaken. In 14 steps F fell by 0.05 eV, E0 ended at −4629.0577 eV, and the largest force ended at 0.041 eV/Å. The relaxation and the second sampling of k took 266 min of wall time on 60 CPU cores.

Its atoms are Pd 1 to 41 and Os 42 to 111. These are the relaxed atoms nearest to the defect, and any others that moved far.

| Atom | From the defect (Å) | Offset x, y, z (Å) | Moved (Å) |
|---|---|---|---|
| Pd39 | 2.69 | −1.36 2.32 0.00 | 0.05 |
| Pd30 | 2.69 | 1.34 0.77 −2.20 | 0.07 |
| Pd27 | 2.69 | 1.34 2.34 0.01 | 0.04 |
| Pd1 | 2.70 | −1.35 0.76 −2.20 | 0.07 |
| Pd33 | 2.70 | 2.70 0.00 0.00 | 0.04 |
| Pd6 | 2.70 | 0.00 −1.56 −2.20 | 0.07 |
| Pd15 | 2.70 | −2.70 −0.02 0.01 | 0.04 |
| Pd21 | 2.70 | −1.34 −2.35 0.00 | 0.04 |
| Pd9 | 2.71 | 1.36 −2.34 0.01 | 0.03 |
| Pd28 | 2.73 | 0.00 1.56 2.24 | 0.05 |
| Pd4 | 2.73 | −1.34 −0.79 2.24 | 0.05 |
| Pd34 | 2.74 | 1.36 −0.78 2.24 | 0.04 |
| Pd24 | 3.88 | 0.00 3.17 −2.25 | 0.02 |
| Pd36 | 3.89 | 2.74 −1.60 −2.25 | 0.03 |

E_defect − E_perfect = −4629.0577 − (−4653.0415) = 23.984 eV.

The error bar lacks the part for the sampling of k, which wasn't measured. The error bar is √(0.000² + 0.004²), which is rounded to 0.01 eV.

Against the pure elements, E_f = 23.984 + (−22.691) = 1.29 ± 0.01 eV. It becomes 1.29 + (0.02) = 1.31 eV when fixed by the rival phases.

### The Pd-on-Os antisite, on site Os9

#### Charge 0

VASP printed this energy after each step of the relaxation, in eV, and then these last iterations.

```
   1 F= -.46225677E+04 E0= -.46222738E+04  d E =-.587691E+00
   1 F= -.46226758E+04 E0= -.46223824E+04  d E =-.462268E+04
   2 F= -.46226808E+04 E0= -.46223892E+04  d E =-.462268E+04
   3 F= -.46226818E+04 E0= -.46223901E+04  d E =-.462268E+04
   4 F= -.46221323E+04 E0= -.46218435E+04  d E =-.462213E+04
   5 F= -.46226769E+04 E0= -.46223853E+04  d E =-.462268E+04
   6 F= -.46226751E+04 E0= -.46223833E+04  d E =-.462268E+04
   7 F= -.46226513E+04 E0= -.46223595E+04  d E =-.462265E+04
   8 F= -.46226713E+04 E0= -.46223794E+04  d E =-.462267E+04
   9 F= -.46226783E+04 E0= -.46223868E+04  d E =-.462268E+04
  10 F= -.46224262E+04 E0= -.46221374E+04  d E =-.462243E+04
  11 F= -.46226777E+04 E0= -.46223863E+04  d E =-.462268E+04
  12 F= -.46225611E+04 E0= -.46222712E+04  d E =-.462256E+04
   1 F= -.46226772E+04 E0= -.46223860E+04  d E =-.582375E+00

       N       E                     dE             d eps       ncg     rms          rms(c)
...
DAV:  22    -0.462269609347E+04    0.11156E-01   -0.12182E-02 17510   0.234E-01    0.169E+00
DAV:  23    -0.462269011596E+04    0.59775E-02   -0.63499E-03 16540   0.176E-01    0.137E+00
DAV:  24    -0.462268026055E+04    0.98554E-02   -0.11609E-02 18260   0.255E-01    0.797E-01
DAV:  25    -0.462267767746E+04    0.25831E-02   -0.82795E-03 17550   0.178E-01    0.364E-01
DAV:  26    -0.462267717472E+04    0.50274E-03   -0.46505E-03 17030   0.156E-01    0.273E-01
DAV:  27    -0.462267723296E+04   -0.58242E-04   -0.14590E-03 11310   0.962E-02
   1 F= -.46226772E+04 E0= -.46223860E+04  d E =-.582375E+00

  free  energy   TOTEN  =     -4622.67723296 eV
  energy  without entropy=    -4622.09485755  energy(sigma->0) =    -4622.38604525
```

It started from PET-MAD's structure, slightly shaken. In 14 steps F fell by 0.11 eV, E0 ended at −4622.3861 eV, and the largest force ended at 0.029 eV/Å. The relaxation and the second sampling of k took 362 min of wall time on 60 CPU cores.

Its atoms are Pd 1 to 43 and Os 44 to 112. These are the relaxed atoms nearest to the defect, and any others that moved far.

| Atom | From the defect (Å) | Offset x, y, z (Å) | Moved (Å) |
|---|---|---|---|
| Pd7 (the defect's) | 0.00 | 0.00 0.00 0.00 | 0.03 |
| Os57 | 2.67 | 0.00 −1.58 −2.14 | 0.02 |
| Os97 | 2.67 | 1.37 0.79 −2.14 | 0.03 |
| Os48 | 2.67 | −1.37 0.80 −2.15 | 0.03 |
| Pd2 | 2.72 | 1.38 0.79 2.21 | 0.02 |
| Pd21 | 2.73 | −0.01 −1.60 2.21 | 0.02 |
| Pd15 | 2.73 | −1.39 0.80 2.21 | 0.02 |
| Os81 | 2.77 | −1.39 −2.40 −0.03 | 0.03 |
| Os101 | 2.77 | 2.77 0.00 −0.03 | 0.04 |
| Os111 | 2.77 | −1.38 2.40 −0.03 | 0.04 |
| Os61 | 2.77 | 1.38 −2.40 −0.02 | 0.04 |
| Os91 | 2.77 | 1.39 2.40 −0.02 | 0.04 |
| Os71 | 2.78 | −2.77 0.00 −0.02 | 0.04 |
| Os77 | 3.79 | −2.72 −1.57 −2.12 | 0.02 |

E_defect − E_perfect = −4622.3861 − (−4653.0415) = 30.655 eV.

The error bar lacks the part for the sampling of k, which wasn't measured. The error bar is √(0.000² + 0.006²), which is rounded to 0.01 eV.

Against the pure elements, E_f = 30.655 − (−22.691) + (−52.887) = 0.46 ± 0.01 eV. It becomes 0.46 − (0.02) + (0.02) = 0.46 eV when fixed by the rival phases.

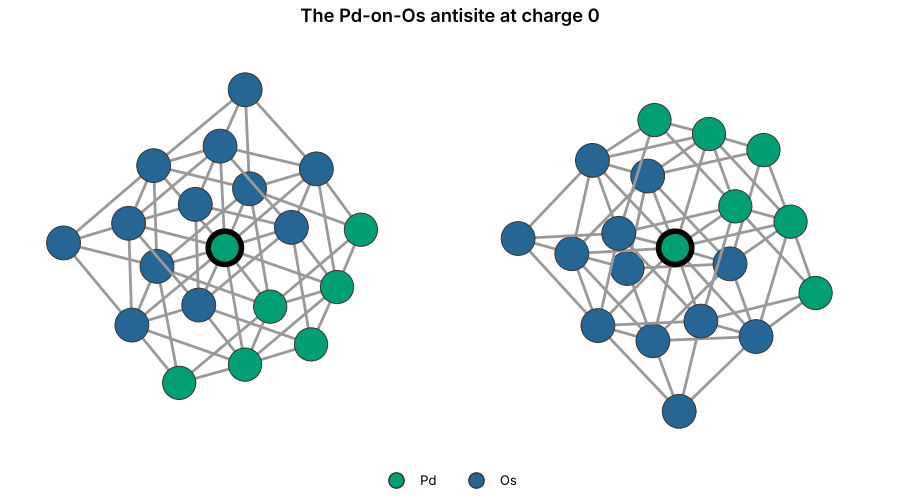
The relaxed atoms within 3.9 Å of the Pd-on-Os antisite at charge 0, in two views. The defect's own atom has a thick black ring. No atom here has moved over 0.1 Å.

### The Os vacancy, on site Os9

#### Charge 0

VASP printed this energy after each step of the relaxation, in eV, and then these last iterations.

```
   1 F= -.45980132E+04 E0= -.45977326E+04  d E =-.561252E+00
   1 F= -.45981438E+04 E0= -.45978595E+04  d E =-.459814E+04
   2 F= -.45981434E+04 E0= -.45978652E+04  d E =-.459814E+04
   3 F= -.45981495E+04 E0= -.45978748E+04  d E =-.459815E+04
   4 F= -.45981437E+04 E0= -.45978657E+04  d E =-.459814E+04
   5 F= -.45981455E+04 E0= -.45978680E+04  d E =-.459815E+04
   6 F= -.45979064E+04 E0= -.45976271E+04  d E =-.459791E+04
   7 F= -.45981457E+04 E0= -.45978677E+04  d E =-.459815E+04
   1 F= -.45981441E+04 E0= -.45978657E+04  d E =-.556775E+00
   1 F= -.45981460E+04 E0= -.45978679E+04  d E =-.556222E+00

       N       E                     dE             d eps       ncg     rms          rms(c)
...
DAV:  11    -0.459814968201E+04    0.36435E-01   -0.95490E-02 14420   0.730E-01    0.951E-01
DAV:  12    -0.459814741212E+04    0.22699E-02   -0.32435E-02 16100   0.419E-01    0.646E-01
DAV:  13    -0.459814731814E+04    0.93986E-04   -0.73189E-03 14160   0.224E-01    0.513E-01
DAV:  14    -0.459814730004E+04    0.18097E-04   -0.31381E-03 14550   0.143E-01    0.440E-01
DAV:  15    -0.459814604801E+04    0.12520E-02   -0.54319E-03 14600   0.189E-01    0.214E-01
DAV:  16    -0.459814597065E+04    0.77363E-04   -0.15647E-03 11340   0.938E-02
   1 F= -.45981460E+04 E0= -.45978679E+04  d E =-.556222E+00

  free  energy   TOTEN  =     -4598.14597065 eV
  energy  without entropy=    -4597.58974897  energy(sigma->0) =    -4597.86785981
```

It started from PET-MAD's structure, slightly shaken. In 10 steps F fell by 0.13 eV, E0 ended at −4597.8679 eV, and the largest force ended at 0.020 eV/Å. The relaxation and the second sampling of k took 322 min of wall time on 60 CPU cores.

Its atoms are Pd 1 to 42 and Os 43 to 111. These are the relaxed atoms nearest to the defect, and any others that moved far.

| Atom | From the defect (Å) | Offset x, y, z (Å) | Moved (Å) |
|---|---|---|---|
| Os96 | 2.59 | 1.34 0.77 −2.08 | 0.04 |
| Os56 | 2.59 | −0.01 −1.54 −2.08 | 0.04 |
| Os47 | 2.59 | −1.33 0.78 −2.08 | 0.04 |
| Pd2 | 2.62 | 1.34 0.77 2.12 | 0.11 |
| Pd20 | 2.62 | −0.01 −1.55 2.12 | 0.11 |
| Pd14 | 2.63 | −1.34 0.78 2.12 | 0.11 |
| Os100 | 2.75 | 2.75 −0.02 0.00 | 0.03 |
| Os80 | 2.75 | −1.40 −2.37 0.00 | 0.03 |
| Os110 | 2.75 | −1.35 2.40 0.00 | 0.03 |
| Os60 | 2.75 | 1.37 −2.39 0.00 | 0.02 |
| Os90 | 2.76 | 1.39 2.38 0.00 | 0.02 |
| Os70 | 2.76 | −2.76 0.01 0.00 | 0.03 |
| Os76 | 3.77 | −2.72 −1.56 −2.08 | 0.03 |
| Os106 | 3.77 | 2.72 −1.57 −2.08 | 0.03 |

E_defect − E_perfect = −4597.8679 − (−4653.0415) = 55.174 eV.

The error bar lacks the part for the sampling of k, which wasn't measured. The error bar is √(0.000² + 0.004²), which is rounded to 0.01 eV.

Against the pure elements, E_f = 55.174 + (−52.887) = 2.29 ± 0.01 eV. It becomes 2.29 + (0.02) = 2.31 eV when fixed by the rival phases.

### The Os-on-Pd antisite, on site Pd2

#### Charge 0

VASP printed this energy after each step of the relaxation, in eV, and then these last iterations.

```
   1 F= -.46830994E+04 E0= -.46828190E+04  d E =-.560721E+00
   1 F= -.46831858E+04 E0= -.46829055E+04  d E =-.468319E+04
   2 F= -.46831794E+04 E0= -.46828988E+04  d E =-.468318E+04
   3 F= -.46831865E+04 E0= -.46829074E+04  d E =-.468319E+04
   4 F= -.46831943E+04 E0= -.46829150E+04  d E =-.468319E+04
   5 F= -.46831888E+04 E0= -.46829090E+04  d E =-.468319E+04
   6 F= -.46831931E+04 E0= -.46829144E+04  d E =-.468319E+04
   7 F= -.46831929E+04 E0= -.46829140E+04  d E =-.468319E+04
   8 F= -.46831958E+04 E0= -.46829171E+04  d E =-.468320E+04
   9 F= -.46825227E+04 E0= -.46822448E+04  d E =-.468252E+04
  10 F= -.46831892E+04 E0= -.46829109E+04  d E =-.468319E+04
  11 F= -.46831817E+04 E0= -.46829034E+04  d E =-.468318E+04
  12 F= -.46831617E+04 E0= -.46828838E+04  d E =-.468316E+04
   1 F= -.46831617E+04 E0= -.46828841E+04  d E =-.555315E+00
   1 F= -.46831954E+04 E0= -.46829169E+04  d E =-.557096E+00

       N       E                     dE             d eps       ncg     rms          rms(c)
...
DAV:  25    -0.468319753322E+04    0.10982E-01   -0.16871E-02 17010   0.299E-01    0.721E-01
DAV:  26    -0.468319668530E+04    0.84792E-03   -0.72977E-03 14230   0.187E-01    0.514E-01
DAV:  27    -0.468319625297E+04    0.43233E-03   -0.15234E-03 10550   0.847E-02    0.379E-01
DAV:  28    -0.468319591785E+04    0.33512E-03   -0.48992E-04  6850   0.535E-02    0.258E-01
DAV:  29    -0.468319536625E+04    0.55160E-03   -0.12087E-03  9250   0.872E-02    0.121E-01
DAV:  30    -0.468319544933E+04   -0.83081E-04   -0.91726E-04  8410   0.509E-02
   1 F= -.46831954E+04 E0= -.46829169E+04  d E =-.557096E+00

  free  energy   TOTEN  =     -4683.19544933 eV
  energy  without entropy=    -4682.63835358  energy(sigma->0) =    -4682.91690145
```

It started from PET-MAD's structure, slightly shaken. In 15 steps F fell by 0.10 eV, E0 ended at −4682.9169 eV, and the largest force ended at 0.040 eV/Å. The relaxation and the second sampling of k took 383 min of wall time on 60 CPU cores.

Its atoms are Pd 1 to 41 and Os 42 to 112. These are the relaxed atoms nearest to the defect, and any others that moved far.

| Atom | From the defect (Å) | Offset x, y, z (Å) | Moved (Å) |
|---|---|---|---|
| Os42 (the defect's) | 0.00 | 0.00 0.00 0.00 | 0.08 |
| Os91 | 2.64 | 0.00 1.60 −2.10 | 0.05 |
| Os51 | 2.64 | −1.38 −0.80 −2.10 | 0.05 |
| Os101 | 2.64 | 1.39 −0.80 −2.10 | 0.05 |
| Pd25 | 2.72 | 1.36 2.35 0.09 | 0.02 |
| Pd7 | 2.72 | 1.35 −2.36 0.09 | 0.02 |
| Pd13 | 2.72 | −2.72 0.01 0.09 | 0.02 |
| Pd19 | 2.73 | −1.36 −2.36 0.09 | 0.01 |
| Pd31 | 2.73 | 2.73 0.00 0.09 | 0.01 |
| Pd37 | 2.73 | −1.37 2.36 0.09 | 0.01 |
| Pd32 | 2.79 | 1.34 −0.79 2.32 | 0.05 |
| Pd26 | 2.80 | 0.00 1.56 2.32 | 0.05 |
| Pd2 | 2.80 | −1.36 −0.78 2.32 | 0.05 |
| Os111 | 3.83 | −2.75 1.59 −2.15 | 0.02 |

E_defect − E_perfect = −4682.9169 − (−4653.0415) = −29.875 eV.

The error bar lacks the part for the sampling of k, which wasn't measured. The error bar is √(0.000² + 0.002²), which is rounded to 0.01 eV.

Against the pure elements, E_f = −29.875 + (−22.691) − (−52.887) = 0.32 ± 0.01 eV. It becomes 0.32 + (0.02) − (0.02) = 0.32 eV when fixed by the rival phases.

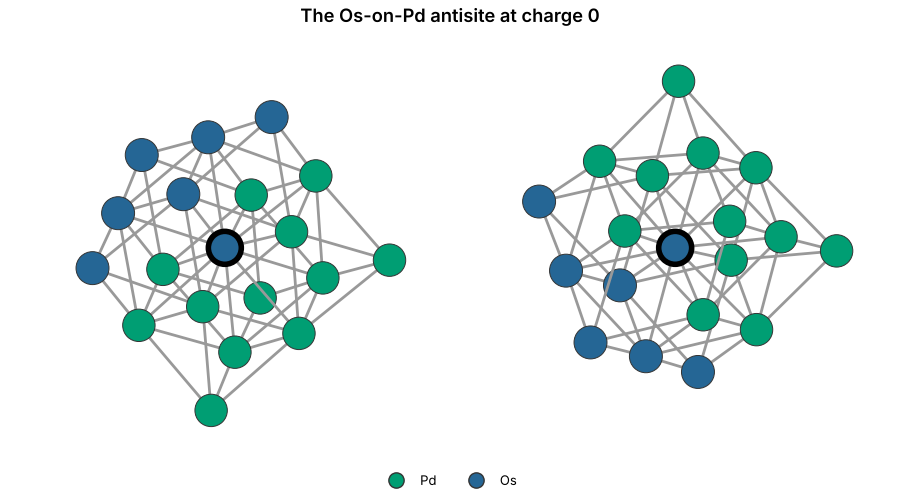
The relaxed atoms within 4.0 Å of the Os-on-Pd antisite at charge 0, in two views. The defect's own atom has a thick black ring. No atom here has moved over 0.1 Å.

## All the formation energies

| Defect | fixed by the rival phases (eV) | Error bar (eV) |
|---|---|---|
| Pd vacancy | 1.31 | 0.01 |
| Pd-on-Os antisite | 0.46 | 0.01 |
| Os vacancy | 2.31 | 0.01 |
| Os-on-Pd antisite | 0.32 | 0.01 |

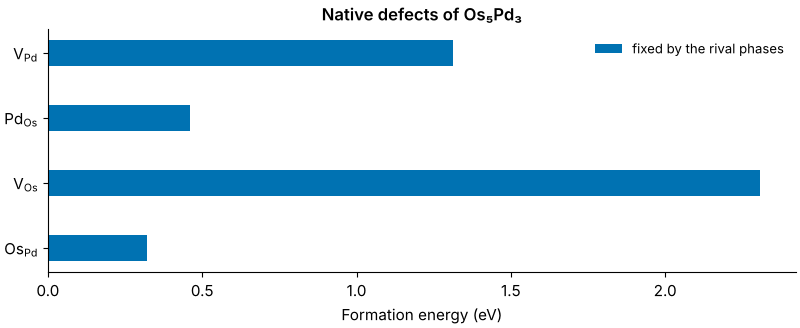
Each defect's formation energy at the chemical potentials that the neighbouring phases fix. V is a vacancy. A pair of elements is an atom of the first on a site of the second.

## Disorder that keeps the composition

A set of defects that keeps the composition has an energy that depends on no chemical potential. Its members are far apart. In its error bar their changes with k add with their signs.

| Set | Defects | Their E_f against the pure elements (eV) | Sum (eV) | For each defect (eV) |
|---|---|---|---|---|
| Pd–Os exchange | Pd-on-Os antisite, Os-on-Pd antisite | (0.46) + (0.32) | 0.78 ± 0.01 | 0.39 |
| Schottky set | 5 × Os vacancy, 3 × Pd vacancy | 5 × (2.29) + 3 × (1.29), with 8 atoms returned to the crystal at 0.021 each | 15.48 ± 0.03 | 1.94 |

## Limits

The supercell has 112 atoms, and no larger one was tried. Each kind was calculated on one site, from one start. Clusters and impurities are left out, so the cheapest defect is only that among defects of single atoms. The error bars cover the k-points, and the unfinished relaxation, and leave out the cell's size, the functional and any lower minimum that no start found. The study of this polymorph's magnetism finds moments, which these runs leave out, so each formation energy may be off either way.

Further known sources of error: the choice of spin order or orbital filling.
